# The vibrations of Cs3ReS3F

The nominal charges in Cs3ReS3F are Cs +1, Re +4, S -2 and F -1. These are the harmonic vibrations of its low states, in a learned interatomic potential.

## S1, at 0.0 meV/atom

Harmonic phonons, in a supercell of 64 atoms: the mean frequency is 4.44 THz and the highest 13.95 THz.
At the few wave vectors tested for instability, no mode lies below 0.3i THz.
The zero-point energy is 27.5 meV/atom. The vibrational free energy is -48.6 meV/atom at 300 K and -408.6 at 900 K, with entropies of 5.08 and 8.29 k per atom.

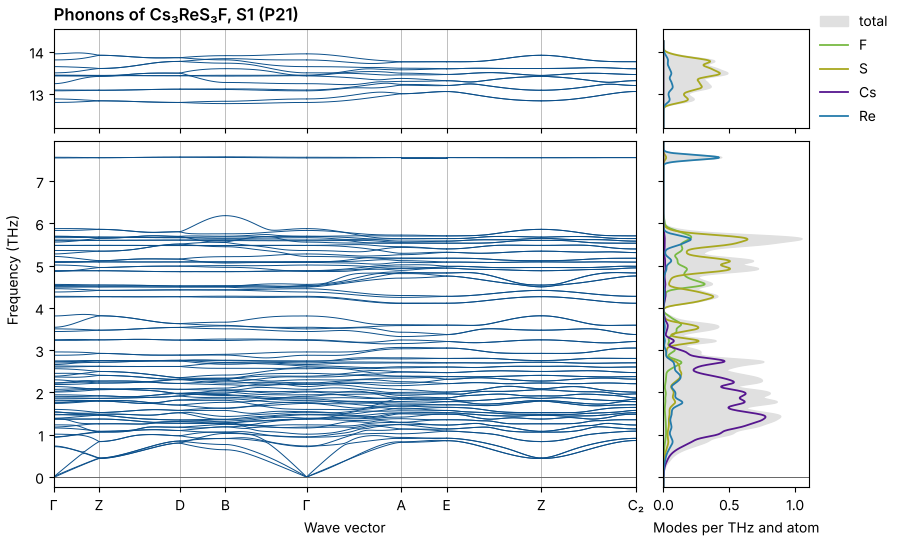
The phonon dispersion of S1, the lowest state, and its density of states by element, from finite displacements in a supercell of 512 atoms in the learned potential, with no splitting of longitudinal and transverse optical modes at Γ (the frequency axis is broken). No branch is imaginary. The top tenth of the frequency range, which ends near 14.0 THz, is 85% S by kinetic energy, and the lowest 15% of the modes are 78% Cs.

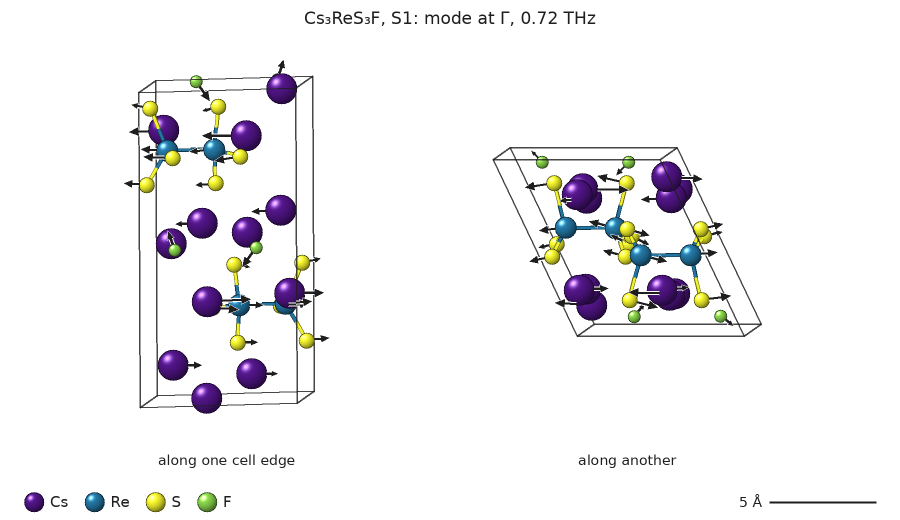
The lowest optical mode at Γ, in S1: 0.72 THz (24 cm⁻¹). By kinetic energy it is 58% Cs, 26% Re and 14% S. The arrows give the atoms' displacements, much enlarged and seen along two edges of the cell. Those under 15% of the largest are left out.

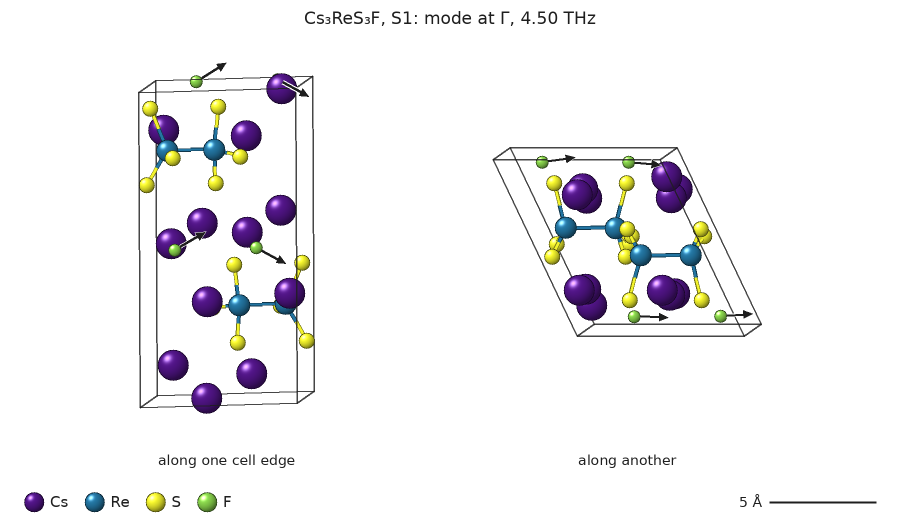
The mode at Γ in which F carries most of the motion, in S1: 4.50 THz (150 cm⁻¹). By kinetic energy it is 92% F. The arrows give the atoms' displacements, much enlarged and seen along two edges of the cell. Those under 15% of the largest are left out.

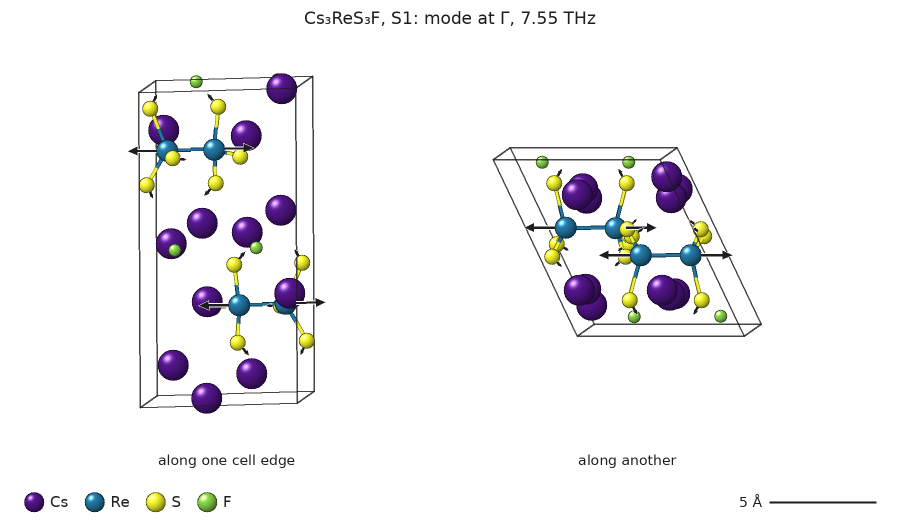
The mode at Γ in which Re carries most of the motion, in S1: 7.55 THz (252 cm⁻¹). By kinetic energy it is 95% Re. The arrows give the atoms' displacements, much enlarged and seen along two edges of the cell. Those under 15% of the largest are left out.

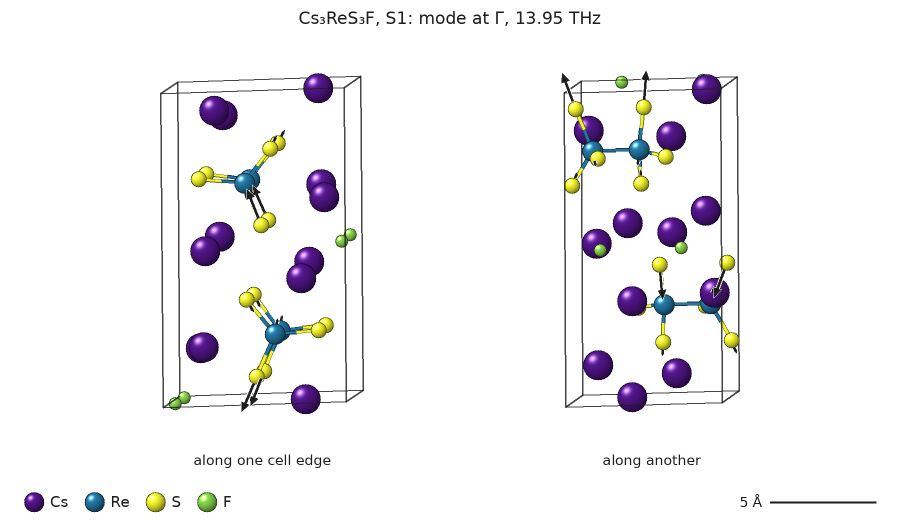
The highest mode at Γ, in S1: 13.95 THz (465 cm⁻¹). By kinetic energy it is 84% S and 16% Re. The arrows give the atoms' displacements, much enlarged and seen along two edges of the cell. Those under 15% of the largest are left out.

## S2, at +3.1 meV/atom

Harmonic phonons, in a supercell of 64 atoms: the mean frequency is 4.43 THz and the highest 13.95 THz.
At the few wave vectors tested for instability, no mode lies below 0.3i THz.
The zero-point energy is 27.5 meV/atom. The vibrational free energy is -48.9 meV/atom at 300 K and -409.5 at 900 K, with entropies of 5.10 and 8.30 k per atom.

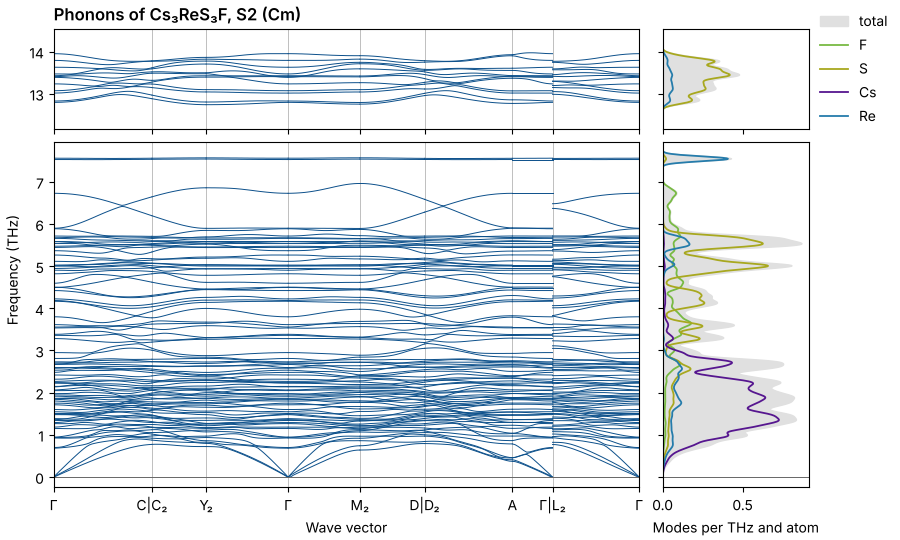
The phonon dispersion of S2, at +3.1 meV/atom, and its density of states by element, from finite displacements in a supercell of 512 atoms in the learned potential, with no splitting of longitudinal and transverse optical modes at Γ (the frequency axis is broken). No branch is imaginary. The top tenth of the frequency range, which ends near 14.0 THz, is 85% S by kinetic energy, and the lowest 15% of the modes are 78% Cs.

## S3, at +3.3 meV/atom

Harmonic phonons, in a supercell of 32 atoms: the mean frequency is 4.45 THz and the highest 13.68 THz.
At Γ, in THz: 0.00 0.00 0.00 0.70 1.19 1.22 1.33 1.35 1.46 1.64 1.73 1.89 1.94 1.98 2.12 2.14 2.18 2.26 2.32 2.44 2.62 2.76 2.99 3.26 3.46 3.52 4.18 4.35 4.39 4.48 4.73 4.98 5.12 5.13 5.41 5.43 5.46 5.61 5.70 5.71 6.46 7.55 12.59 12.81 12.95 13.17 13.23 13.67
This small supercell only interpolates most wave vectors, so imaginary modes in it are weak evidence of instability. They came out at q = (0, 0.5, 0.5), 0.82i THz; q = (0, 0.333, -0.333), 0.69i THz; q = (0, 0.333, 0.333), 0.66i THz; q = (0, 0, 0.5), 0.58i THz.
On the mesh, 0.4% of the modes came out below 0.3i THz. Imaginary modes count as real in what follows.
The zero-point energy is 27.7 meV/atom. The vibrational free energy is -48.9 meV/atom at 300 K and -409.4 at 900 K, with entropies of 5.09 and 8.30 k per atom.

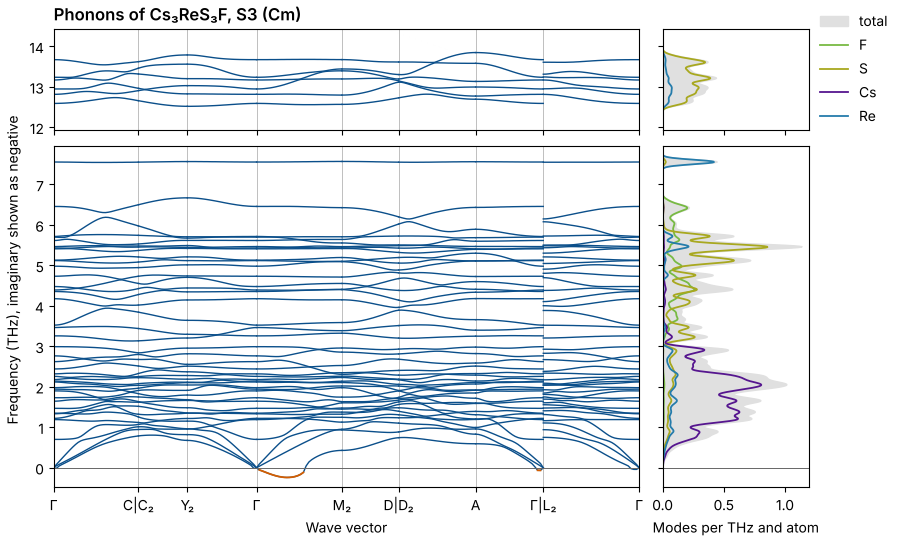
The phonon dispersion of S3, at +3.3 meV/atom, and its density of states by element, from finite displacements in a supercell of 256 atoms in the learned potential, with no splitting of longitudinal and transverse optical modes at Γ (the frequency axis is broken). A branch dips to 0.24i THz, but only where it is interpolated: at the wave vectors that the supercell holds, none is imaginary. The search's smaller supercell had given 0.82i THz at q = (0, 0.5, 0.5), which this one doesn't bear out. The top tenth of the frequency range, which ends near 13.9 THz, is 85% S and 15% Re by kinetic energy, and the lowest 15% of the modes are 76% Cs.
